# The electronic structure of Y3Ga5B8O24, state by state

The nominal charges in Y3Ga5B8O24 are Y +3, Ga +3, B +3 and O -2. A search with a learned interatomic potential found its low states, of which a few were chosen to stand for the rest. The states were relaxed in DFT (VASP 6.6.1, r²SCAN+rVV10, PAW, a cutoff of 600 eV, no spin-orbit coupling and no U), keeping their symmetry. They were picked by the potential's energies, as the lowest states of the close polymorphs and of some unlike ones, with samples of the orderings, so some low states are left out. The relaxations used a coarser k-mesh than the final energies and bands. A structure is given by its space group, its conventional cell in Å and degrees, and one atom of each site, with its Wyckoff position and fractional coordinates. Wave vectors and meshes refer to the primitive cell that was calculated, which isn't always the one printed. An atom's neighbours are those within 1.2 times the distance of its nearest, with each distance scaled by the two atoms' covalent radii, and any within the sum of those radii.

F1-1, one ordering of polymorph F1, has 40 atoms in the cell that was calculated.
Its relaxation, from the learned potential's structure, with the volume in Å³/atom, the pressure in GPa, the largest force in eV/Å and the energy in meV/atom above the last step's:
9.620 +1.33 0.087 +0.43
9.689 0.00 0.007 0.00
Relaxed:
P-1; a 4.697, b 8.163, c 10.486, α 74.6, β 89.8, γ 89.7
Y 1d 0.500 0.000 0.000
Y 1h 0.500 0.500 0.500
Y 1b 0.000 0.000 0.500
Ga 2i 0.499 0.257 0.241
Ga 2i 0.996 0.250 0.756
Ga 1c 0.000 0.500 0.000
B 2i 0.996 0.382 0.352
B 2i 0.994 0.870 0.867
B 2i 0.505 0.882 0.356
B 2i 0.505 0.383 0.875
O 2i 0.119 0.530 0.361
O 2i 0.118 0.023 0.866
O 2i 0.703 0.371 0.354
O 2i 0.704 0.865 0.863
O 2i 0.162 0.243 0.358
O 2i 0.655 0.243 0.863
O 2i 0.844 0.275 0.118
O 2i 0.325 0.257 0.640
O 2i 0.624 0.034 0.359
O 2i 0.651 0.527 0.881
O 2i 0.216 0.859 0.366
O 2i 0.209 0.372 0.883
Y has 6 O at 2.24–2.29 Å; Ga has 6 O at 1.92–2.13 Å; B has 3 O at 1.36–1.39 Å.
By those neighbours, no two Y share an anion; the Ga polyhedra share corners with one another and form chains; no two B share an anion. All the bonds between cations and anions together form a three-dimensional network.

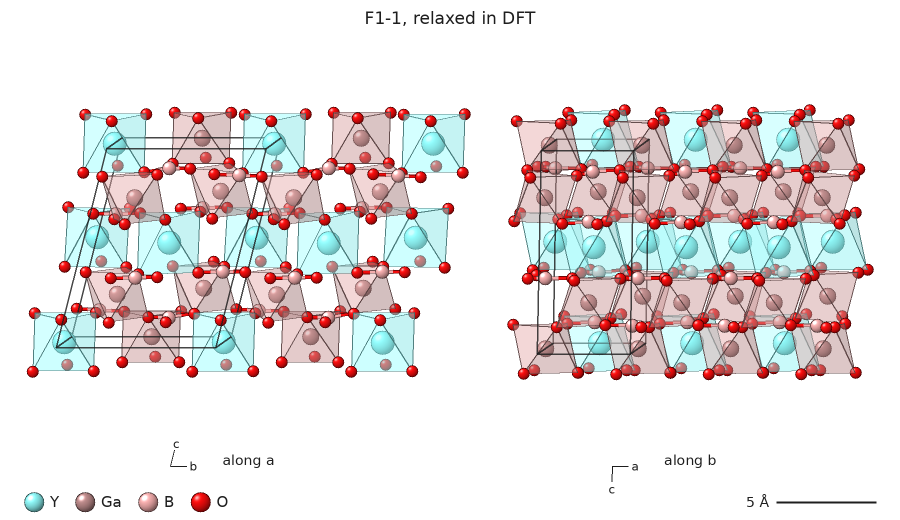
F1-1, relaxed in DFT, seen along a (left) and along b (right), with its conventional cell outlined. Polyhedra are drawn round Y and Ga.

Volume 9.69 Å³/atom. Energy 0.0 meV/atom above DFT's lowest, where the learned potential had 0.0 above its own lowest of these.
On the final k-mesh, 5×3×3, the largest force is 0.007 eV/Å.
The gap is 5.08 eV, and the smallest direct one 5.09 eV.
The valence top lies at k = (0.400, 0.333, 0.000) in the calculated cell's axes, and is 93% O p. Its inverse masses along x, y and z are 0.59, 0.17 and 0.14 per electron mass.
The conduction bottom lies at k = (0.000, 0.000, 0.000) in the calculated cell's axes, and is 60% Ga s, 21% O s and 9% O p. Its inverse masses along x, y and z are 1.90, 1.97 and 0.48 per electron mass.
The relaxation and the bands in r²SCAN+rVV10 took 2062 s on 16 CPU cores (Intel(R) Xeon(R) Processor).
In our DFT code, on that code's own k-mesh, r²SCAN without rVV10 gives a gap of 5.10 eV and the hybrid with 29.6% exact exchange 7.99 eV. That share is 1/ε∞, with ε∞ = 3.38 from r²SCAN's linear response for this state. Adding the shift gives 7.96 eV.
The bands nearest the valence top, in eV from it:
Γ: -0.58 -0.43 -0.32 -0.28 -0.25 -0.17 -0.15 -0.02 5.08 6.09 6.13 6.50 6.69 6.75 6.95 7.01
X: -0.55 -0.34 -0.30 -0.24 -0.16 -0.12 -0.09 0.01 6.21 6.29 6.32 6.47 6.59 6.66 6.79 6.96
Y: -0.48 -0.36 -0.33 -0.31 -0.30 -0.27 -0.11 -0.05 5.15 5.99 6.18 6.58 6.61 6.96 6.98 7.01
Z: -0.56 -0.53 -0.53 -0.38 -0.36 -0.29 -0.24 -0.23 5.70 6.16 6.24 6.45 6.67 6.68 6.84 6.84
R: -0.40 -0.36 -0.35 -0.30 -0.24 -0.11 -0.05 0.01 6.10 6.13 6.27 6.50 6.60 6.68 6.81 7.10
T: -0.51 -0.51 -0.45 -0.36 -0.35 -0.34 -0.30 -0.24 5.69 6.11 6.34 6.47 6.64 6.68 6.86 6.90
U: -0.46 -0.42 -0.42 -0.23 -0.16 -0.13 -0.11 0.04 6.14 6.18 6.32 6.48 6.56 6.64 6.67 7.03
V: -0.43 -0.32 -0.25 -0.24 -0.19 -0.14 -0.10 -0.01 6.22 6.30 6.33 6.53 6.54 6.60 6.66 6.88
0.2 of the way from Γ to X: -0.57 -0.45 -0.32 -0.27 -0.23 -0.21 -0.18 -0.02 5.20 6.12 6.19 6.49 6.69 6.73 6.96 7.00
0.4 of the way from Γ to X: -0.56 -0.47 -0.42 -0.26 -0.19 -0.18 -0.17 -0.03 5.52 6.17 6.31 6.47 6.65 6.73 6.81 6.92
0.6 of the way from Γ to X: -0.58 -0.48 -0.32 -0.29 -0.15 -0.13 -0.10 -0.07 5.89 6.24 6.36 6.46 6.60 6.68 6.83 6.84
0.8 of the way from Γ to X: -0.55 -0.41 -0.30 -0.20 -0.18 -0.14 -0.08 -0.02 6.16 6.27 6.33 6.50 6.55 6.67 6.79 6.91
0.2 of the way from Y to Γ: -0.48 -0.39 -0.36 -0.32 -0.27 -0.25 -0.12 -0.04 5.14 6.00 6.17 6.57 6.64 6.96 6.97 6.98
0.4 of the way from Y to Γ: -0.49 -0.43 -0.38 -0.30 -0.24 -0.22 -0.14 -0.03 5.12 6.02 6.16 6.55 6.68 6.87 6.96 6.98
0.6 of the way from Y to Γ: -0.50 -0.45 -0.37 -0.28 -0.22 -0.19 -0.16 -0.02 5.10 6.05 6.15 6.53 6.72 6.78 6.95 7.00
0.8 of the way from Y to Γ: -0.55 -0.43 -0.34 -0.27 -0.24 -0.18 -0.15 -0.02 5.08 6.08 6.14 6.51 6.71 6.75 6.95 7.01
0.2 of the way from Γ to Z: -0.56 -0.43 -0.35 -0.28 -0.25 -0.20 -0.16 -0.04 5.12 6.10 6.14 6.51 6.70 6.76 6.94 7.00
0.4 of the way from Γ to Z: -0.53 -0.45 -0.40 -0.30 -0.27 -0.26 -0.17 -0.10 5.25 6.12 6.16 6.53 6.71 6.76 6.90 6.98
0.6 of the way from Γ to Z: -0.51 -0.50 -0.42 -0.37 -0.32 -0.27 -0.20 -0.17 5.43 6.15 6.18 6.56 6.68 6.75 6.86 6.89
0.8 of the way from Γ to Z: -0.56 -0.51 -0.49 -0.39 -0.35 -0.28 -0.24 -0.21 5.61 6.17 6.22 6.52 6.64 6.72 6.84 6.86
0.2 of the way from R to Γ: -0.40 -0.40 -0.30 -0.30 -0.23 -0.14 -0.11 -0.03 6.15 6.19 6.30 6.42 6.59 6.66 6.80 7.04
0.4 of the way from R to Γ: -0.48 -0.46 -0.32 -0.30 -0.24 -0.19 -0.14 -0.09 6.06 6.24 6.30 6.46 6.55 6.64 6.79 6.97
0.6 of the way from R to Γ: -0.58 -0.50 -0.43 -0.28 -0.26 -0.22 -0.16 -0.08 5.64 6.18 6.27 6.53 6.65 6.71 6.80 6.93
0.8 of the way from R to Γ: -0.55 -0.46 -0.34 -0.28 -0.26 -0.23 -0.16 -0.03 5.24 6.12 6.18 6.51 6.70 6.75 6.95 6.97
0.2 of the way from Γ to T: -0.56 -0.43 -0.34 -0.28 -0.26 -0.20 -0.17 -0.04 5.12 6.10 6.15 6.50 6.71 6.74 6.94 7.01
0.4 of the way from Γ to T: -0.53 -0.44 -0.37 -0.30 -0.28 -0.24 -0.21 -0.10 5.25 6.12 6.17 6.52 6.70 6.73 6.90 7.02
0.6 of the way from Γ to T: -0.54 -0.42 -0.38 -0.35 -0.31 -0.29 -0.27 -0.18 5.43 6.15 6.22 6.53 6.65 6.72 6.87 6.97
0.8 of the way from Γ to T: -0.55 -0.44 -0.42 -0.37 -0.34 -0.33 -0.29 -0.22 5.61 6.14 6.29 6.50 6.63 6.70 6.86 6.92
0.2 of the way from U to Γ: -0.50 -0.44 -0.38 -0.26 -0.19 -0.18 -0.13 -0.01 6.17 6.20 6.31 6.49 6.55 6.67 6.70 6.98
0.4 of the way from U to Γ: -0.54 -0.46 -0.37 -0.31 -0.28 -0.22 -0.11 -0.09 6.04 6.24 6.31 6.48 6.62 6.68 6.74 6.89
0.6 of the way from U to Γ: -0.53 -0.47 -0.43 -0.31 -0.27 -0.22 -0.16 -0.07 5.64 6.20 6.30 6.48 6.67 6.72 6.79 6.90
0.8 of the way from U to Γ: -0.57 -0.46 -0.34 -0.28 -0.24 -0.23 -0.17 -0.03 5.24 6.12 6.18 6.50 6.70 6.74 6.95 6.97
0.2 of the way from Γ to V: -0.52 -0.46 -0.32 -0.26 -0.26 -0.21 -0.17 -0.02 5.20 6.11 6.18 6.51 6.69 6.76 6.96 7.00
0.4 of the way from Γ to V: -0.52 -0.45 -0.43 -0.26 -0.23 -0.21 -0.14 -0.04 5.52 6.20 6.29 6.52 6.64 6.76 6.84 6.92
0.6 of the way from Γ to V: -0.47 -0.41 -0.38 -0.30 -0.16 -0.13 -0.10 -0.07 5.88 6.32 6.33 6.50 6.59 6.67 6.76 6.93
0.8 of the way from Γ to V: -0.43 -0.34 -0.30 -0.27 -0.16 -0.14 -0.08 -0.04 6.15 6.30 6.33 6.50 6.59 6.60 6.69 6.90
The density of states per eV and atom, smeared by 0.1 eV, against the energy in eV from the valence top. An orbital's share counts only what lies in the atoms' spheres. Energies with no states are left out. Columns: total, B p, O p, Ga s, Ga p, Y d.
-7.6: 0.06 0.00 0.03 0.01 0.00 0.00
-7.4: 0.23 0.01 0.11 0.04 0.00 0.00
-7.2: 0.24 0.01 0.11 0.04 0.00 0.00
-7.0: 0.28 0.02 0.14 0.04 0.00 0.00
-6.8: 0.25 0.01 0.12 0.04 0.00 0.00
-6.6: 0.23 0.01 0.12 0.02 0.00 0.00
-6.4: 0.20 0.01 0.11 0.00 0.00 0.00
-6.2: 0.31 0.01 0.16 0.00 0.01 0.00
-6.0: 0.28 0.01 0.15 0.01 0.01 0.00
-5.8: 0.33 0.02 0.18 0.01 0.01 0.00
-5.6: 0.48 0.04 0.26 0.01 0.01 0.01
-5.4: 0.50 0.05 0.28 0.01 0.01 0.01
-5.2: 0.57 0.06 0.32 0.00 0.01 0.01
-5.0: 0.59 0.07 0.33 0.00 0.01 0.01
-4.8: 0.57 0.07 0.32 0.00 0.01 0.01
-4.6: 0.50 0.06 0.28 0.00 0.01 0.01
-4.4: 0.51 0.07 0.30 0.00 0.00 0.01
-4.2: 0.49 0.07 0.29 0.00 0.00 0.01
-4.0: 0.36 0.04 0.21 0.00 0.00 0.01
-3.8: 0.34 0.04 0.20 0.00 0.00 0.01
-3.6: 0.29 0.03 0.17 0.00 0.00 0.01
-3.4: 0.27 0.02 0.16 0.00 0.00 0.01
-3.2: 0.31 0.02 0.19 0.01 0.00 0.01
-3.0: 0.31 0.02 0.19 0.01 0.00 0.01
-2.8: 0.41 0.02 0.26 0.01 0.01 0.01
-2.6: 0.47 0.02 0.30 0.01 0.01 0.02
-2.4: 0.49 0.02 0.32 0.00 0.01 0.02
-2.2: 0.57 0.02 0.37 0.00 0.01 0.01
-2.0: 0.54 0.01 0.36 0.00 0.01 0.01
-1.8: 0.60 0.01 0.41 0.00 0.01 0.01
-1.6: 0.77 0.01 0.53 0.00 0.01 0.01
-1.4: 0.79 0.01 0.56 0.00 0.00 0.01
-1.2: 0.71 0.01 0.51 0.00 0.00 0.01
-1.0: 0.84 0.01 0.61 0.00 0.00 0.01
-0.8: 0.75 0.01 0.56 0.00 0.00 0.01
-0.6: 0.72 0.01 0.54 0.00 0.00 0.01
-0.4: 0.77 0.01 0.59 0.00 0.00 0.01
-0.2: 0.78 0.01 0.60 0.00 0.00 0.01
0.0: 0.26 0.00 0.20 0.00 0.00 0.00
0.2: 0.01 0.00 0.01 0.00 0.00 0.00
5.0: 0.01 0.00 0.00 0.00 0.00 0.00
5.2: 0.01 0.00 0.00 0.01 0.00 0.00
5.4: 0.03 0.00 0.00 0.02 0.00 0.00
5.6: 0.04 0.00 0.01 0.03 0.00 0.00
5.8: 0.06 0.00 0.01 0.04 0.00 0.00
6.0: 0.07 0.01 0.01 0.03 0.00 0.02
6.2: 0.36 0.02 0.04 0.11 0.00 0.13
6.4: 0.34 0.02 0.04 0.09 0.00 0.15
6.6: 0.46 0.02 0.04 0.08 0.00 0.23
6.8: 0.41 0.02 0.04 0.05 0.00 0.23
7.0: 0.42 0.02 0.04 0.05 0.00 0.23
7.2: 0.37 0.02 0.04 0.06 0.00 0.19
7.4: 0.30 0.02 0.04 0.10 0.00 0.11
7.6: 0.34 0.03 0.05 0.14 0.00 0.10
7.8: 0.27 0.03 0.05 0.13 0.00 0.07
8.0: 0.19 0.03 0.03 0.06 0.00 0.04
8.2: 0.26 0.06 0.04 0.02 0.00 0.06
8.4: 0.37 0.09 0.06 0.02 0.00 0.07
8.6: 0.35 0.08 0.06 0.03 0.01 0.05
8.8: 0.38 0.08 0.07 0.04 0.01 0.03
9.0: 0.28 0.06 0.06 0.04 0.00 0.02
9.2: 0.14 0.02 0.03 0.02 0.00 0.02
9.4: 0.25 0.02 0.04 0.04 0.01 0.04
9.6: 0.30 0.02 0.04 0.08 0.01 0.05
9.8: 0.21 0.01 0.03 0.07 0.01 0.04
10.0: 0.23 0.01 0.03 0.08 0.01 0.06
10.2: 0.33 0.01 0.04 0.11 0.01 0.11
10.4: 0.32 0.01 0.04 0.18 0.01 0.12
10.6: 0.25 0.01 0.03 1.01 0.01 0.08
10.8: 0.73 0.01 0.04 19.39 0.01 0.10
11.0: 0.97 0.01 0.05 27.81 0.01 0.11
11.2: 0.26 0.01 0.03 3.02 0.01 0.06
11.4: 0.22 0.01 0.03 0.07 0.01 0.06
11.6: 0.29 0.01 0.04 0.03 0.02 0.06
11.8: 0.27 0.01 0.04 0.02 0.02 0.04
12.0: 0.21 0.01 0.03 0.01 0.02 0.02
12.2: 0.29 0.01 0.04 0.00 0.03 0.02
12.4: 0.34 0.01 0.05 0.00 0.04 0.02
12.6: 0.36 0.01 0.05 0.00 0.04 0.02
12.8: 0.36 0.02 0.05 0.00 0.04 0.02
13.0: 0.44 0.02 0.07 0.00 0.06 0.02
13.2: 0.36 0.02 0.06 0.00 0.05 0.01
13.4: 0.34 0.01 0.06 0.00 0.05 0.01
13.6: 0.28 0.01 0.05 0.00 0.04 0.01
13.8: 0.30 0.01 0.05 0.00 0.04 0.01
14.0: 0.31 0.01 0.05 0.00 0.04 0.01

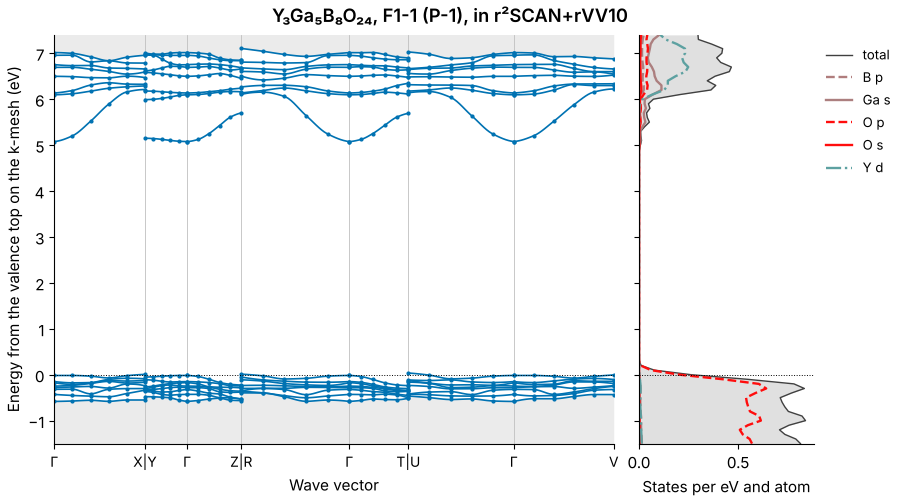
Bands and density of states of F1-1, in its cell of 40 atoms. The gap is 5.08 eV on the k-mesh, which misses an edge, and 5.04 eV along this path. On the mesh the valence top has most weight on O p, and the conduction bottom on Ga s. Dots are calculated levels and lines join them in order of energy; only 16 bands round the valence top were kept, and any others lie in the grey areas.

F1-SQS, a special quasirandom structure of polymorph F1, has 40 atoms in the cell that was calculated.
Its relaxation, from the learned potential's structure, with the volume in Å³/atom, the pressure in GPa, the largest force in eV/Å and the energy in meV/atom above the last step's:
9.634 +1.37 0.170 +0.55
9.688 -0.02 0.038 0.00
Relaxed:
P1; a 4.659, b 8.147, c 10.640, α 73.7, β 89.5, γ 89.2
Y 0.954 0.776 0.243
Y 0.476 0.502 0.500
Y 0.980 0.496 0.998
Ga 0.491 0.751 0.742
Ga 0.471 0.991 0.970
Ga 0.985 0.244 0.751
Ga 0.520 0.242 0.259
Ga 0.000 0.006 0.509
B 0.990 0.624 0.640
B 0.043 0.127 0.130
B 0.979 0.879 0.858
B 0.017 0.366 0.376
B 0.498 0.119 0.631
B 0.483 0.627 0.121
B 0.494 0.367 0.864
B 0.513 0.890 0.384
O 0.126 0.469 0.650
O 0.181 0.992 0.099
O 0.698 0.629 0.639
O 0.753 0.111 0.156
O 0.158 0.769 0.622
O 0.636 0.778 0.084
O 0.277 0.873 0.859
O 0.309 0.360 0.365
O 0.836 0.739 0.849
O 0.409 0.754 0.346
O 0.837 0.023 0.869
O 0.904 0.516 0.392
O 0.642 0.973 0.628
O 0.639 0.475 0.150
O 0.198 0.129 0.625
O 0.195 0.631 0.124
O 0.647 0.259 0.639
O 0.194 0.267 0.136
O 0.786 0.350 0.870
O 0.803 0.882 0.409
O 0.331 0.223 0.869
O 0.851 0.224 0.385
O 0.375 0.521 0.868
O 0.344 0.028 0.384
Y has 6 O at 2.21–2.37 Å; Ga has 5 or 6 O at 1.91–2.09 Å; B has 3 O at 1.34–1.40 Å.
By those neighbours, the Y polyhedra share corners with one another and form chains; the Ga polyhedra share corners with one another and form chains; no two B share an anion. All the bonds between cations and anions together form a three-dimensional network.

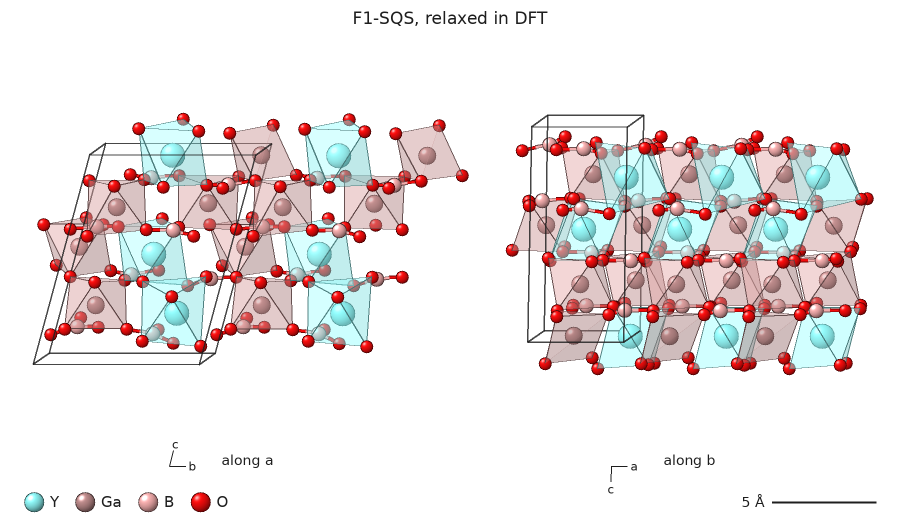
F1-SQS, relaxed in DFT, seen along a (left) and along b (right), with its conventional cell outlined. Polyhedra are drawn round Y and Ga.

Volume 9.69 Å³/atom. Energy +20.2 meV/atom above DFT's lowest, where the learned potential had +21.4 above its own lowest of these.
On the final k-mesh, 5×3×3, the largest force is 0.038 eV/Å.
The gap is 4.73 eV, and the smallest direct one 4.82 eV.
The valence top lies at k = (-0.400, 0.000, 0.333) in the calculated cell's axes, and is 94% O p. Its inverse masses along x, y and z are 0.14, 0.26 and 0.04 per electron mass.
The conduction bottom lies at k = (0.000, 0.000, 0.000) in the calculated cell's axes, and is 60% Ga s, 21% O s and 8% O p. Its inverse masses along x, y and z are 1.93, 1.98 and 0.84 per electron mass.
The relaxation and the bands in r²SCAN+rVV10 took 1978 s on 16 CPU cores (AMD EPYC).
In our DFT code, on that code's own k-mesh, r²SCAN without rVV10 gives a gap of 4.77 eV and the hybrid with 29.6% exact exchange 7.63 eV. That share is 1/ε∞, with ε∞ = 3.38 from r²SCAN's linear response for F1-1. Adding the shift gives 7.59 eV.
The density of states per eV and atom, smeared by 0.1 eV, against the energy in eV from the valence top. An orbital's share counts only what lies in the atoms' spheres. Energies with no states are left out. Columns: total, B p, O p, Ga s, Y d.
-7.8: 0.04 0.00 0.02 0.01 0.00
-7.6: 0.22 0.01 0.10 0.04 0.00
-7.4: 0.27 0.01 0.13 0.04 0.00
-7.2: 0.20 0.01 0.10 0.03 0.00
-7.0: 0.27 0.01 0.13 0.04 0.00
-6.8: 0.21 0.01 0.11 0.03 0.00
-6.6: 0.19 0.01 0.10 0.01 0.00
-6.4: 0.25 0.01 0.13 0.00 0.00
-6.2: 0.27 0.01 0.14 0.00 0.00
-6.0: 0.38 0.02 0.20 0.00 0.00
-5.8: 0.45 0.03 0.24 0.01 0.01
-5.6: 0.48 0.04 0.26 0.01 0.01
-5.4: 0.50 0.05 0.28 0.01 0.01
-5.2: 0.57 0.07 0.32 0.00 0.01
-5.0: 0.52 0.07 0.29 0.00 0.01
-4.8: 0.50 0.07 0.28 0.00 0.01
-4.6: 0.54 0.07 0.32 0.00 0.01
-4.4: 0.48 0.07 0.28 0.00 0.01
-4.2: 0.41 0.05 0.24 0.00 0.01
-4.0: 0.37 0.04 0.21 0.00 0.01
-3.8: 0.35 0.03 0.20 0.00 0.01
-3.6: 0.33 0.03 0.19 0.00 0.01
-3.4: 0.30 0.02 0.18 0.01 0.01
-3.2: 0.32 0.02 0.20 0.01 0.01
-3.0: 0.40 0.02 0.25 0.01 0.01
-2.8: 0.44 0.02 0.28 0.01 0.01
-2.6: 0.45 0.02 0.29 0.01 0.01
-2.4: 0.54 0.02 0.35 0.00 0.02
-2.2: 0.57 0.01 0.38 0.00 0.02
-2.0: 0.60 0.01 0.41 0.00 0.02
-1.8: 0.68 0.01 0.47 0.00 0.02
-1.6: 0.70 0.01 0.49 0.00 0.01
-1.4: 0.73 0.01 0.52 0.00 0.01
-1.2: 0.79 0.01 0.57 0.00 0.01
-1.0: 0.84 0.01 0.62 0.00 0.01
-0.8: 0.72 0.01 0.54 0.00 0.01
-0.6: 0.66 0.01 0.50 0.00 0.01
-0.4: 0.70 0.01 0.54 0.00 0.01
-0.2: 0.55 0.00 0.42 0.00 0.01
0.0: 0.20 0.00 0.16 0.00 0.00
0.2: 0.01 0.00 0.01 0.00 0.00
4.8: 0.01 0.00 0.00 0.01 0.00
5.0: 0.01 0.00 0.00 0.01 0.00
5.2: 0.05 0.00 0.01 0.03 0.00
5.4: 0.05 0.00 0.01 0.03 0.00
5.6: 0.05 0.00 0.01 0.03 0.00
5.8: 0.09 0.01 0.01 0.05 0.01
6.0: 0.17 0.01 0.03 0.09 0.03
6.2: 0.27 0.02 0.04 0.09 0.08
6.4: 0.38 0.03 0.05 0.10 0.14
6.6: 0.40 0.02 0.05 0.09 0.17
6.8: 0.37 0.02 0.04 0.07 0.17
7.0: 0.38 0.02 0.05 0.08 0.17
7.2: 0.40 0.02 0.05 0.10 0.17
7.4: 0.41 0.02 0.06 0.10 0.18
7.6: 0.31 0.02 0.05 0.06 0.14
7.8: 0.22 0.02 0.03 0.03 0.09
8.0: 0.18 0.04 0.03 0.01 0.04
8.2: 0.29 0.06 0.04 0.01 0.06
8.4: 0.31 0.07 0.05 0.01 0.06
8.6: 0.31 0.07 0.05 0.02 0.06
8.8: 0.31 0.06 0.05 0.02 0.05
9.0: 0.33 0.06 0.05 0.03 0.06
9.2: 0.33 0.04 0.05 0.04 0.07
9.4: 0.30 0.03 0.04 0.05 0.06
9.6: 0.29 0.02 0.04 0.04 0.07
9.8: 0.26 0.02 0.04 0.04 0.06
10.0: 0.27 0.01 0.04 0.05 0.07
10.2: 0.24 0.01 0.03 0.04 0.08
10.4: 0.28 0.01 0.04 0.05 0.09
10.6: 0.31 0.01 0.05 0.06 0.11
10.8: 0.28 0.01 0.04 0.05 0.10
11.0: 0.30 0.01 0.04 0.05 0.10
11.2: 0.21 0.01 0.03 0.04 0.05
11.4: 0.24 0.01 0.04 0.07 0.04
11.6: 0.28 0.01 0.04 0.09 0.04
11.8: 0.26 0.01 0.04 0.09 0.03
12.0: 0.21 0.01 0.03 0.07 0.02
12.2: 0.22 0.01 0.03 0.05 0.02
12.4: 0.36 0.01 0.05 0.08 0.02
12.6: 0.32 0.01 0.05 0.08 0.02
12.8: 0.30 0.01 0.05 0.09 0.02

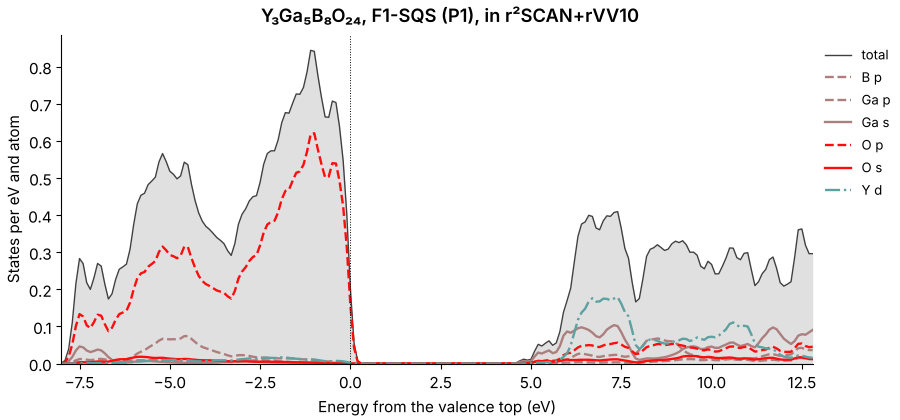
Density of states of F1-SQS, smeared by 0.1 eV. The gap on the k-mesh is 4.73 eV. The valence top has most weight on O p, and the conduction bottom on Ga s. No bands along a path were calculated for this cell of 40 atoms.

F2-1, one ordering of polymorph F2, has 40 atoms in the cell that was calculated.
Its relaxation, from the learned potential's structure, with the volume in Å³/atom, the pressure in GPa, the largest force in eV/Å and the energy in meV/atom above the last step's:
9.897 +1.27 0.154 +0.41
9.963 +0.01 0.008 0.00
Relaxed:
C2; a 11.518, b 9.563, c 7.478, α 90.0, β 104.6, γ 90.0
Y 2b 0.000 0.455 0.500
Y 2b 0.000 0.992 0.500
Y 2a 0.000 0.489 0.000
Ga 4c 0.777 0.775 0.050
Ga 2a 0.000 0.951 0.000
Ga 4c 0.770 0.271 0.554
B 4c 0.978 0.219 0.192
B 4c 0.973 0.728 0.712
B 4c 0.257 0.500 0.750
B 4c 0.746 0.553 0.753
O 4c 0.675 0.430 0.100
O 4c 0.196 0.427 0.599
O 4c 0.983 0.587 0.726
O 4c 0.942 0.296 0.679
O 4c 0.952 0.806 0.156
O 4c 0.012 0.077 0.801
O 4c 0.754 0.644 0.251
O 4c 0.319 0.621 0.405
O 4c 0.813 0.617 0.910
O 4c 0.898 0.796 0.567
O 4c 0.894 0.296 0.066
O 4c 0.742 0.409 0.750
Y has 6 O at 2.16–2.42 Å; Ga has 6 O at 1.93–2.06 Å; B has 3 O at 1.36–1.39 Å.
By those neighbours, the Y polyhedra share corners with one another and form isolated groups and chains; the Ga polyhedra share edges with one another and form isolated groups; no two B share an anion. All the bonds between cations and anions together form a three-dimensional network.

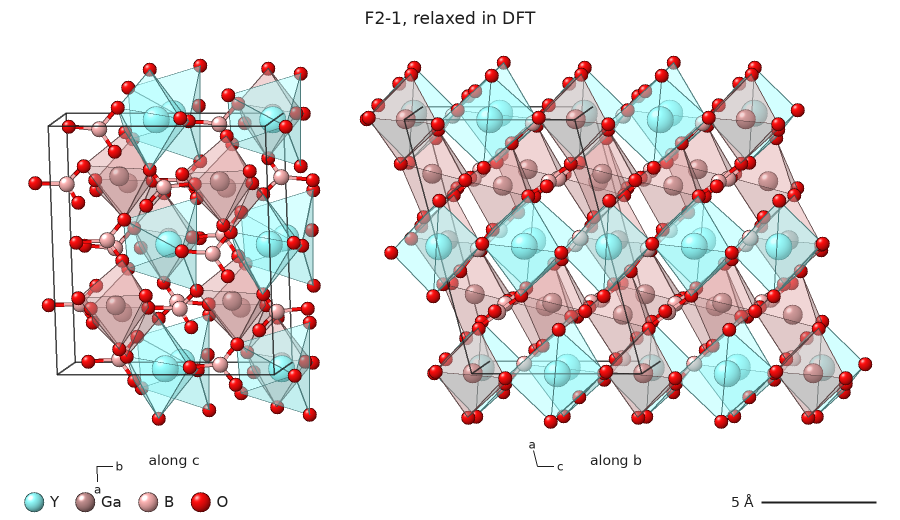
F2-1, relaxed in DFT, seen along c (left) and along b (right), with its conventional cell outlined. Polyhedra are drawn round Y and Ga.

Volume 9.96 Å³/atom. Energy +16.4 meV/atom above DFT's lowest, where the learned potential had +15.6 above its own lowest of these.
On the final k-mesh, 3×3×3, the largest force is 0.008 eV/Å.
The gap is 5.26 eV, and the smallest direct one 5.33 eV.
The valence top lies at k = (0.000, 0.333, 0.333) in the calculated cell's axes, and is 95% O p. Its inverse masses along x, y and z are 0.07, 0.73 and 0.21 per electron mass.
The conduction bottom lies at k = (0.000, 0.000, 0.000) in the calculated cell's axes, and is 51% Ga s, 28% O s, 7% Y s, 6% O p and 4% Y d. Its inverse masses along x, y and z are 1.75, 1.77 and 1.82 per electron mass.
The relaxation and the bands in r²SCAN+rVV10 took 1611 s on 16 CPU cores (Intel(R) Xeon(R) Processor @ 2.80GHz).
In our DFT code, on that code's own k-mesh, r²SCAN without rVV10 gives a gap of 5.33 eV and the hybrid with 29.6% exact exchange 8.16 eV. That share is 1/ε∞, with ε∞ = 3.38 from r²SCAN's linear response for F1-1, since this one's own ε∞ wasn't calculated. Adding the shift gives 8.08 eV.
The density of states per eV and atom, smeared by 0.1 eV, against the energy in eV from the valence top. An orbital's share counts only what lies in the atoms' spheres. Energies with no states are left out. Columns: total, B p, O p, Ga s, Y d.
-8.0: 0.12 0.00 0.06 0.02 0.00
-7.8: 0.22 0.01 0.11 0.03 0.00
-7.6: 0.28 0.02 0.14 0.04 0.00
-7.4: 0.27 0.02 0.13 0.04 0.00
-7.2: 0.17 0.01 0.08 0.02 0.00
-7.0: 0.12 0.01 0.06 0.01 0.00
-6.8: 0.19 0.01 0.10 0.01 0.00
-6.6: 0.16 0.01 0.08 0.00 0.00
-6.4: 0.18 0.01 0.10 0.01 0.00
-6.2: 0.30 0.02 0.16 0.01 0.00
-6.0: 0.43 0.03 0.24 0.01 0.01
-5.8: 0.40 0.04 0.22 0.00 0.01
-5.6: 0.47 0.05 0.26 0.00 0.01
-5.4: 0.49 0.06 0.27 0.00 0.01
-5.2: 0.36 0.04 0.21 0.00 0.01
-5.0: 0.39 0.05 0.22 0.00 0.01
-4.8: 0.58 0.07 0.33 0.00 0.01
-4.6: 0.57 0.06 0.32 0.00 0.01
-4.4: 0.58 0.07 0.33 0.00 0.01
-4.2: 0.57 0.07 0.33 0.00 0.01
-4.0: 0.44 0.05 0.26 0.00 0.01
-3.8: 0.33 0.03 0.19 0.01 0.01
-3.6: 0.24 0.02 0.14 0.01 0.01
-3.4: 0.33 0.02 0.20 0.01 0.01
-3.2: 0.31 0.02 0.19 0.01 0.01
-3.0: 0.38 0.02 0.24 0.00 0.01
-2.8: 0.41 0.01 0.26 0.00 0.01
-2.6: 0.52 0.01 0.34 0.00 0.02
-2.4: 0.60 0.01 0.39 0.00 0.02
-2.2: 0.56 0.01 0.37 0.00 0.01
-2.0: 0.58 0.01 0.39 0.00 0.02
-1.8: 0.68 0.01 0.47 0.00 0.02
-1.6: 0.70 0.01 0.49 0.00 0.01
-1.4: 0.73 0.01 0.53 0.00 0.01
-1.2: 0.85 0.01 0.62 0.00 0.01
-1.0: 0.82 0.01 0.61 0.00 0.01
-0.8: 0.83 0.01 0.62 0.00 0.01
-0.6: 0.72 0.01 0.54 0.00 0.01
-0.4: 0.49 0.00 0.38 0.00 0.00
-0.2: 0.35 0.00 0.28 0.00 0.00
0.0: 0.16 0.00 0.12 0.00 0.00
5.2: 0.01 0.00 0.00 0.00 0.00
5.4: 0.01 0.00 0.00 0.00 0.00
5.6: 0.07 0.00 0.01 0.02 0.02
5.8: 0.26 0.02 0.02 0.05 0.11
6.0: 0.31 0.01 0.02 0.05 0.15
6.2: 0.33 0.01 0.03 0.05 0.16
6.4: 0.45 0.03 0.04 0.08 0.20
6.6: 0.39 0.02 0.04 0.07 0.18
6.8: 0.39 0.03 0.05 0.11 0.15
7.0: 0.36 0.03 0.05 0.12 0.12
7.2: 0.37 0.03 0.05 0.09 0.15
7.4: 0.37 0.03 0.05 0.10 0.15
7.6: 0.29 0.02 0.04 0.07 0.11
7.8: 0.25 0.03 0.03 0.04 0.09
8.0: 0.35 0.04 0.05 0.06 0.12
8.2: 0.36 0.06 0.06 0.05 0.10
8.4: 0.38 0.06 0.06 0.04 0.09
8.6: 0.30 0.04 0.05 0.05 0.07
8.8: 0.32 0.04 0.06 0.05 0.07
9.0: 0.34 0.04 0.06 0.07 0.07
9.2: 0.35 0.04 0.07 0.07 0.08
9.4: 0.30 0.04 0.06 0.08 0.06
9.6: 0.29 0.03 0.06 0.10 0.04
9.8: 0.23 0.02 0.04 0.10 0.02
10.0: 0.23 0.02 0.04 0.11 0.02
10.2: 0.20 0.01 0.03 0.09 0.02
10.4: 0.21 0.01 0.03 0.08 0.03
10.6: 0.14 0.01 0.02 0.03 0.02
10.8: 0.18 0.01 0.02 0.04 0.03
11.0: 0.21 0.00 0.03 0.04 0.04
11.2: 0.25 0.01 0.03 0.13 0.05
11.4: 0.32 0.01 0.05 0.17 0.05
11.6: 0.31 0.01 0.04 0.08 0.03
11.8: 0.34 0.01 0.05 0.09 0.02
12.0: 0.30 0.01 0.04 0.08 0.02
12.2: 0.38 0.02 0.06 0.15 0.02
12.4: 0.35 0.02 0.05 0.17 0.02
12.6: 0.30 0.01 0.04 0.16 0.01
12.8: 0.30 0.01 0.04 0.15 0.01

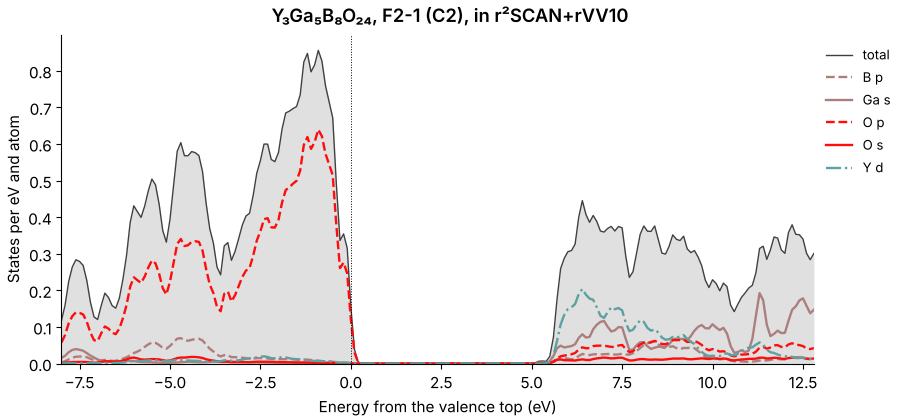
Density of states of F2-1, smeared by 0.1 eV. The gap on the k-mesh is 5.26 eV. The valence top has most weight on O p, and the conduction bottom on Ga s. No bands along a path were calculated for this cell of 40 atoms.

F2-11, an ordering of polymorph F2, has 40 atoms in the cell that was calculated.
Its relaxation, from the learned potential's structure, with the volume in Å³/atom, the pressure in GPa, the largest force in eV/Å and the energy in meV/atom above the last step's:
10.202 +1.20 0.198 +2.80
10.190 +0.01 0.326 +1.61
10.188 -0.82 0.872 +1.38
10.212 -0.69 0.144 +0.81
10.186 -1.10 0.611 +0.83
10.172 -0.32 0.162 +0.30
10.138 -0.06 0.402 +0.28
10.155 -0.03 0.078 +0.04
10.146 +0.05 0.050 +0.02
10.152 +0.17 0.034 0.00
Relaxed:
P1; a 7.215, b 7.696, c 7.763, α 76.3, β 78.2, γ 79.7
Y 0.473 0.011 0.527
Y 0.494 0.997 0.040
Y 0.525 0.553 0.929
Ga 0.494 0.435 0.551
Ga 0.978 0.542 0.982
Ga 0.978 0.980 0.066
Ga 0.024 0.013 0.446
Ga 0.003 0.455 0.445
B 0.813 0.225 0.741
B 0.249 0.699 0.288
B 0.749 0.742 0.277
B 0.203 0.229 0.822
B 0.252 0.729 0.713
B 0.745 0.286 0.241
B 0.251 0.282 0.194
B 0.744 0.821 0.728
O 0.883 0.135 0.238
O 0.431 0.649 0.636
O 0.229 0.549 0.433
O 0.198 0.663 0.891
O 0.356 0.237 0.682
O 0.863 0.758 0.107
O 0.770 0.591 0.411
O 0.205 0.059 0.942
O 0.662 0.358 0.732
O 0.749 0.432 0.104
O 0.553 0.864 0.808
O 0.096 0.415 0.205
O 0.406 0.706 0.161
O 0.956 0.228 0.584
O 0.600 0.281 0.388
O 0.808 0.086 0.892
O 0.792 0.939 0.572
O 0.402 0.294 0.058
O 0.255 0.124 0.323
O 0.833 0.659 0.794
O 0.183 0.892 0.620
O 0.099 0.840 0.284
O 0.066 0.365 0.842
O 0.613 0.887 0.296
Y has 6 to 8 O at 2.21–2.46 Å; Ga has 4 to 6 O at 1.85–2.24 Å; B has 3 O at 1.32–1.43 Å.
By those neighbours, the Y polyhedra share corners and edges with one another and form sheets; the Ga polyhedra share corners and edges with one another and form chains; no two B share an anion. All the bonds between cations and anions together form a three-dimensional network.

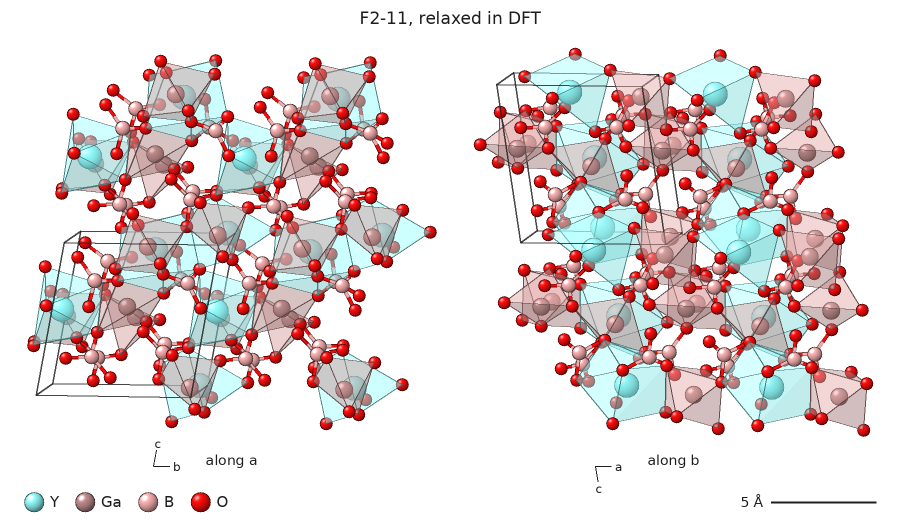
F2-11, relaxed in DFT, seen along a (left) and along b (right), with its conventional cell outlined. Polyhedra are drawn round Y and Ga.

Volume 10.15 Å³/atom. Energy +54.9 meV/atom above DFT's lowest, where the learned potential had +53.8 above its own lowest of these.
On the final k-mesh, 4×3×3, the largest force is 0.034 eV/Å.
The gap is 4.34 eV, and the smallest direct one 4.35 eV.
The valence top lies at k = (0.500, 0.000, 0.000) in the calculated cell's axes, and is 96% O p. Its inverse masses along x, y and z are -0.01, 0.28 and 0.13 per electron mass.
The conduction bottom lies at k = (0.000, 0.000, 0.000) in the calculated cell's axes, and is 57% Ga s, 21% O s and 12% O p. Its inverse masses along x, y and z are 1.67, 1.46 and 1.49 per electron mass.
The relaxation and the bands in r²SCAN+rVV10 took 3770 s on 16 CPU cores (AMD EPYC).
In our DFT code, on that code's own k-mesh, r²SCAN without rVV10 gives a gap of 4.41 eV and the hybrid with 29.6% exact exchange 7.27 eV. That share is 1/ε∞, with ε∞ = 3.38 from r²SCAN's linear response for F1-1, since this one's own ε∞ wasn't calculated. Adding the shift gives 7.21 eV.
The density of states per eV and atom, smeared by 0.1 eV, against the energy in eV from the valence top. An orbital's share counts only what lies in the atoms' spheres. Energies with no states are left out. Columns: total, B p, O p, Ga s, Y d.
-8.0: 0.15 0.01 0.07 0.02 0.00
-7.8: 0.20 0.01 0.10 0.03 0.00
-7.6: 0.26 0.02 0.13 0.04 0.00
-7.4: 0.30 0.02 0.15 0.04 0.00
-7.2: 0.15 0.01 0.08 0.02 0.00
-7.0: 0.16 0.01 0.08 0.01 0.00
-6.8: 0.22 0.01 0.11 0.01 0.00
-6.6: 0.26 0.01 0.14 0.01 0.00
-6.4: 0.23 0.01 0.12 0.00 0.00
-6.2: 0.31 0.02 0.17 0.00 0.00
-6.0: 0.39 0.03 0.21 0.01 0.00
-5.8: 0.38 0.04 0.21 0.00 0.00
-5.6: 0.43 0.05 0.24 0.00 0.01
-5.4: 0.49 0.06 0.27 0.00 0.01
-5.2: 0.54 0.06 0.30 0.00 0.01
-5.0: 0.55 0.07 0.31 0.00 0.01
-4.8: 0.57 0.07 0.33 0.00 0.01
-4.6: 0.62 0.08 0.36 0.00 0.01
-4.4: 0.54 0.07 0.32 0.00 0.01
-4.2: 0.37 0.04 0.22 0.00 0.01
-4.0: 0.28 0.03 0.16 0.00 0.00
-3.8: 0.31 0.02 0.18 0.01 0.01
-3.6: 0.33 0.02 0.19 0.01 0.01
-3.4: 0.34 0.02 0.21 0.01 0.01
-3.2: 0.34 0.02 0.21 0.01 0.01
-3.0: 0.35 0.01 0.22 0.00 0.01
-2.8: 0.50 0.02 0.32 0.00 0.02
-2.6: 0.55 0.01 0.36 0.00 0.02
-2.4: 0.57 0.01 0.38 0.00 0.02
-2.2: 0.65 0.01 0.44 0.00 0.02
-2.0: 0.71 0.01 0.49 0.00 0.02
-1.8: 0.79 0.01 0.55 0.00 0.02
-1.6: 0.82 0.01 0.59 0.00 0.01
-1.4: 0.80 0.01 0.58 0.00 0.01
-1.2: 0.70 0.01 0.52 0.00 0.01
-1.0: 0.71 0.01 0.53 0.00 0.01
-0.8: 0.66 0.01 0.50 0.00 0.01
-0.6: 0.52 0.00 0.40 0.00 0.01
-0.4: 0.41 0.00 0.32 0.00 0.00
-0.2: 0.13 0.00 0.10 0.00 0.00
0.0: 0.19 0.00 0.14 0.00 0.00
0.2: 0.01 0.00 0.01 0.00 0.00
4.4: 0.01 0.00 0.00 0.00 0.00
4.6: 0.03 0.00 0.00 0.01 0.00
4.8: 0.07 0.00 0.01 0.04 0.00
5.0: 0.07 0.00 0.01 0.04 0.00
5.2: 0.06 0.00 0.01 0.04 0.00
5.4: 0.04 0.00 0.01 0.02 0.00
5.6: 0.11 0.01 0.02 0.06 0.01
5.8: 0.20 0.02 0.03 0.10 0.03
6.0: 0.29 0.02 0.04 0.11 0.09
6.2: 0.32 0.02 0.04 0.07 0.13
6.4: 0.35 0.02 0.04 0.05 0.17
6.6: 0.37 0.02 0.04 0.06 0.17
6.8: 0.33 0.02 0.04 0.06 0.14
7.0: 0.34 0.02 0.04 0.05 0.15
7.2: 0.34 0.03 0.04 0.04 0.14
7.4: 0.32 0.03 0.04 0.05 0.11
7.6: 0.34 0.04 0.05 0.04 0.10
7.8: 0.38 0.05 0.05 0.04 0.12
8.0: 0.41 0.05 0.06 0.04 0.12
8.2: 0.41 0.05 0.06 0.05 0.12
8.4: 0.42 0.05 0.06 0.05 0.13
8.6: 0.40 0.04 0.06 0.05 0.12
8.8: 0.37 0.04 0.06 0.04 0.11
9.0: 0.30 0.03 0.05 0.05 0.08
9.2: 0.32 0.03 0.05 0.08 0.08
9.4: 0.36 0.03 0.06 0.13 0.10
9.6: 0.33 0.02 0.05 0.18 0.10
9.8: 0.30 0.02 0.05 0.29 0.09
10.0: 0.32 0.02 0.05 0.57 0.08
10.2: 0.33 0.02 0.05 0.87 0.07
10.4: 0.23 0.01 0.04 0.66 0.04
10.6: 0.22 0.01 0.04 0.70 0.03
10.8: 0.26 0.01 0.04 0.68 0.03
11.0: 0.24 0.01 0.04 0.49 0.02
11.2: 0.28 0.01 0.04 0.38 0.02
11.4: 0.26 0.01 0.04 0.40 0.01
11.6: 0.25 0.01 0.04 0.38 0.01
11.8: 0.30 0.01 0.04 0.34 0.01
12.0: 0.30 0.01 0.04 0.38 0.01

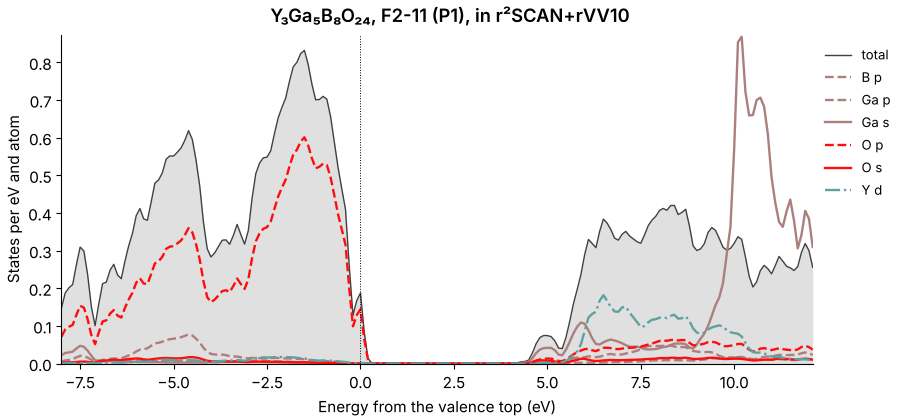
Density of states of F2-11, smeared by 0.1 eV. The gap on the k-mesh is 4.34 eV. The valence top has most weight on O p, and the conduction bottom on Ga s. No bands along a path were calculated for this cell of 40 atoms. The projection on Ga s passes the total in places, and is unreliable there.

F2-5, an ordering of polymorph F2, has 40 atoms in the cell that was calculated.
Its relaxation, from the learned potential's structure, with the volume in Å³/atom, the pressure in GPa, the largest force in eV/Å and the energy in meV/atom above the last step's:
9.611 +1.39 0.140 +0.53
9.677 -0.01 0.022 0.00
Relaxed:
P1; a 7.121, b 7.447, c 7.635, α 78.8, β 79.5, γ 80.6
Y 0.522 0.529 0.456
Y 0.548 0.946 0.013
Y 0.966 0.488 0.027
Ga 0.006 0.022 0.982
Ga 0.049 0.478 0.487
Ga 0.001 0.003 0.538
Ga 0.509 0.987 0.520
Ga 0.494 0.465 0.962
B 0.257 0.749 0.763
B 0.701 0.265 0.241
B 0.764 0.254 0.730
B 0.165 0.811 0.260
B 0.819 0.783 0.281
B 0.269 0.230 0.740
B 0.270 0.221 0.254
B 0.775 0.719 0.734
O 0.120 0.241 0.880
O 0.620 0.865 0.312
O 0.633 0.450 0.160
O 0.879 0.801 0.086
O 0.250 0.654 0.347
O 0.773 0.118 0.875
O 0.613 0.393 0.735
O 0.978 0.875 0.344
O 0.406 0.754 0.625
O 0.410 0.081 0.745
O 0.931 0.587 0.711
O 0.415 0.223 0.104
O 0.605 0.213 0.409
O 0.257 0.602 0.907
O 0.270 0.370 0.594
O 0.102 0.890 0.758
O 0.636 0.686 0.885
O 0.259 0.070 0.397
O 0.138 0.373 0.259
O 0.757 0.894 0.634
O 0.836 0.592 0.370
O 0.870 0.195 0.157
O 0.232 0.903 0.095
O 0.907 0.248 0.581
Y has 7 or 8 O at 2.20–2.68 Å; Ga has 5 or 6 O at 1.89–2.11 Å; B has 3 or 4 O at 1.33–1.60 Å.
By those neighbours, the Y polyhedra share corners with one another and form isolated groups; the Ga polyhedra share corners with one another and form isolated groups and chains; the B polyhedra share corners with one another and form isolated groups. All the bonds between cations and anions together form a three-dimensional network.

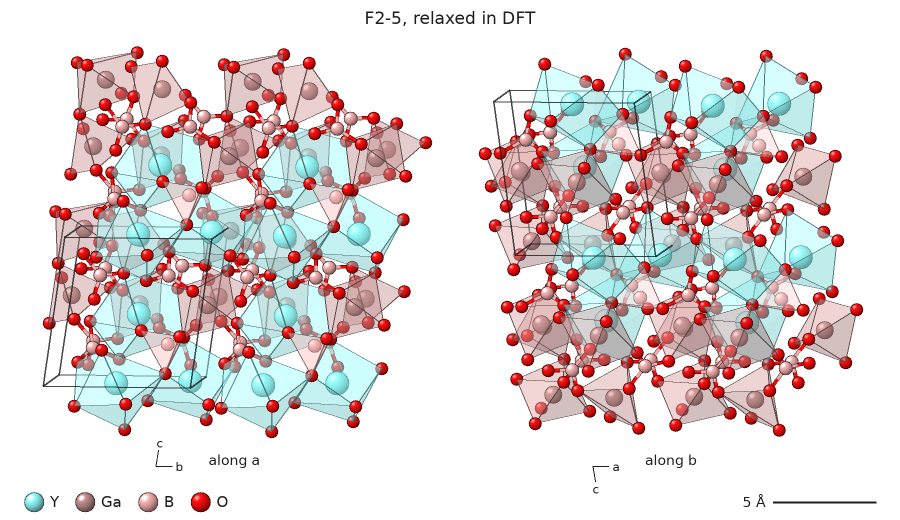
F2-5, relaxed in DFT, seen along a (left) and along b (right), with its conventional cell outlined. Polyhedra are drawn round Y, Ga and B where four to nine neighbours enclose it.

Volume 9.68 Å³/atom. Energy +46.1 meV/atom above DFT's lowest, where the learned potential had +45.1 above its own lowest of these.
On the final k-mesh, 4×3×3, the largest force is 0.021 eV/Å.
The gap is 4.71 eV, and direct.
The valence top lies at k = (0.000, 0.000, 0.000) in the calculated cell's axes, and is 96% O p. Its inverse masses along x, y and z are 0.28, 0.27 and 0.30 per electron mass.
The conduction bottom lies at k = (0.000, 0.000, 0.000) in the calculated cell's axes, and is 57% Ga s, 21% O s, 11% O p and 3% Y s. Its inverse masses along x, y and z are 1.58, 1.62 and 1.75 per electron mass.
The relaxation and the bands in r²SCAN+rVV10 took 1995 s on 16 CPU cores (Intel(R) Xeon(R) Processor @ 2.80GHz).
In our DFT code, on that code's own k-mesh, r²SCAN without rVV10 gives a gap of 4.78 eV and the hybrid with 29.6% exact exchange 7.64 eV. That share is 1/ε∞, with ε∞ = 3.38 from r²SCAN's linear response for F1-1, since this one's own ε∞ wasn't calculated. Adding the shift gives 7.57 eV.
The density of states per eV and atom, smeared by 0.1 eV, against the energy in eV from the valence top. An orbital's share counts only what lies in the atoms' spheres. Energies with no states are left out. Columns: total, B p, O p, Ga s, Y d.
-8.0: 0.11 0.00 0.05 0.02 0.00
-7.8: 0.21 0.01 0.10 0.03 0.00
-7.6: 0.21 0.01 0.10 0.03 0.00
-7.4: 0.30 0.02 0.15 0.03 0.00
-7.2: 0.31 0.02 0.16 0.03 0.00
-7.0: 0.27 0.02 0.13 0.03 0.00
-6.8: 0.22 0.01 0.11 0.01 0.00
-6.6: 0.23 0.01 0.12 0.00 0.00
-6.4: 0.30 0.02 0.16 0.00 0.00
-6.2: 0.34 0.02 0.18 0.01 0.00
-6.0: 0.30 0.03 0.16 0.00 0.00
-5.8: 0.41 0.04 0.23 0.01 0.01
-5.6: 0.47 0.05 0.26 0.01 0.01
-5.4: 0.54 0.06 0.30 0.01 0.01
-5.2: 0.59 0.07 0.33 0.01 0.01
-5.0: 0.47 0.05 0.26 0.00 0.01
-4.8: 0.42 0.05 0.23 0.00 0.01
-4.6: 0.43 0.05 0.25 0.00 0.01
-4.4: 0.45 0.05 0.26 0.00 0.01
-4.2: 0.42 0.05 0.25 0.00 0.01
-4.0: 0.37 0.04 0.22 0.00 0.01
-3.8: 0.33 0.03 0.19 0.01 0.01
-3.6: 0.35 0.03 0.21 0.01 0.01
-3.4: 0.39 0.02 0.24 0.01 0.01
-3.2: 0.41 0.02 0.25 0.01 0.01
-3.0: 0.44 0.02 0.28 0.01 0.01
-2.8: 0.47 0.02 0.30 0.00 0.01
-2.6: 0.47 0.02 0.31 0.00 0.01
-2.4: 0.55 0.02 0.37 0.00 0.01
-2.2: 0.61 0.01 0.41 0.00 0.01
-2.0: 0.65 0.01 0.45 0.00 0.01
-1.8: 0.65 0.01 0.45 0.00 0.01
-1.6: 0.71 0.01 0.50 0.00 0.01
-1.4: 0.68 0.01 0.49 0.00 0.01
-1.2: 0.70 0.01 0.51 0.00 0.01
-1.0: 0.72 0.01 0.53 0.00 0.01
-0.8: 0.77 0.01 0.58 0.00 0.01
-0.6: 0.71 0.01 0.54 0.00 0.01
-0.4: 0.46 0.00 0.35 0.00 0.00
-0.2: 0.37 0.00 0.29 0.00 0.00
0.0: 0.18 0.00 0.15 0.00 0.00
0.2: 0.01 0.00 0.01 0.00 0.00
4.8: 0.01 0.00 0.00 0.00 0.00
5.0: 0.02 0.00 0.00 0.01 0.00
5.2: 0.07 0.00 0.01 0.04 0.00
5.4: 0.10 0.01 0.02 0.06 0.01
5.6: 0.16 0.01 0.02 0.07 0.04
5.8: 0.24 0.01 0.03 0.09 0.07
6.0: 0.29 0.01 0.04 0.10 0.10
6.2: 0.25 0.01 0.03 0.06 0.10
6.4: 0.27 0.02 0.03 0.05 0.12
6.6: 0.38 0.02 0.04 0.06 0.18
6.8: 0.28 0.02 0.03 0.07 0.12
7.0: 0.28 0.02 0.04 0.08 0.10
7.2: 0.31 0.02 0.04 0.07 0.13
7.4: 0.38 0.03 0.05 0.06 0.16
7.6: 0.38 0.04 0.05 0.05 0.14
7.8: 0.36 0.04 0.05 0.06 0.12
8.0: 0.34 0.04 0.05 0.05 0.10
8.2: 0.36 0.04 0.05 0.04 0.11
8.4: 0.34 0.04 0.05 0.03 0.10
8.6: 0.37 0.05 0.06 0.03 0.10
8.8: 0.42 0.05 0.07 0.05 0.12
9.0: 0.36 0.04 0.06 0.05 0.12
9.2: 0.32 0.03 0.05 0.05 0.11
9.4: 0.30 0.02 0.04 0.06 0.10
9.6: 0.30 0.02 0.04 0.14 0.10
9.8: 0.26 0.01 0.04 0.40 0.08
10.0: 0.28 0.02 0.05 0.20 0.09
10.2: 0.31 0.02 0.05 0.14 0.08
10.4: 0.22 0.01 0.04 0.12 0.04
10.6: 0.19 0.01 0.03 0.13 0.02
10.8: 0.22 0.01 0.04 0.17 0.02
11.0: 0.25 0.01 0.04 0.16 0.02
11.2: 0.22 0.01 0.03 0.12 0.02
11.4: 0.22 0.01 0.03 0.08 0.01
11.6: 0.28 0.01 0.04 0.11 0.02
11.8: 0.27 0.01 0.04 0.13 0.01
12.0: 0.26 0.01 0.04 0.15 0.01
12.2: 0.33 0.02 0.05 0.25 0.01
12.4: 0.32 0.02 0.05 0.19 0.01

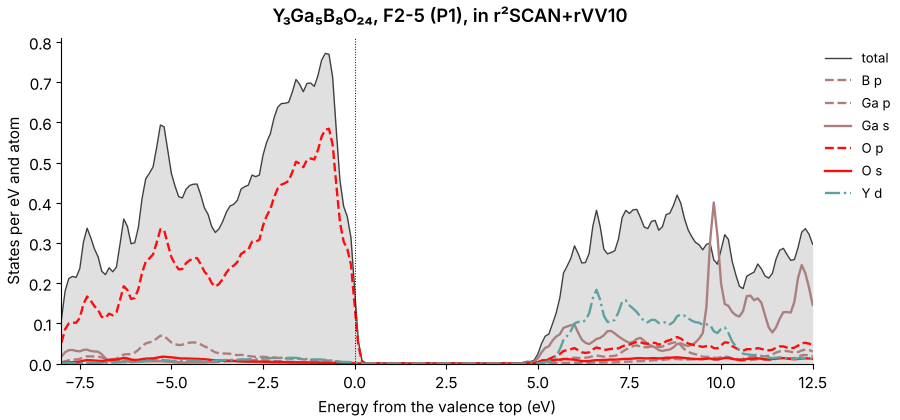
Density of states of F2-5, smeared by 0.1 eV. The gap on the k-mesh is 4.71 eV. The valence top has most weight on O p, and the conduction bottom on Ga s. No bands along a path were calculated for this cell of 40 atoms. The projection on Ga s passes the total in places, and is unreliable there.

F2-9, an ordering of polymorph F2, has 40 atoms in the cell that was calculated.
Its relaxation, from the learned potential's structure, with the volume in Å³/atom, the pressure in GPa, the largest force in eV/Å and the energy in meV/atom above the last step's:
9.985 +1.26 0.180 +0.50
10.045 -0.01 0.034 0.00
Relaxed:
P1; a 7.333, b 7.350, c 7.881, α 78.6, β 77.5, γ 79.1
Y 0.983 0.477 0.055
Y 0.503 0.999 0.970
Y 0.041 0.970 0.495
Ga 0.451 0.547 0.502
Ga 0.949 0.049 0.998
Ga 0.503 0.957 0.541
Ga 0.038 0.503 0.467
Ga 0.494 0.504 0.953
B 0.266 0.769 0.196
B 0.748 0.296 0.706
B 0.716 0.230 0.322
B 0.202 0.757 0.789
B 0.235 0.256 0.734
B 0.747 0.765 0.268
B 0.765 0.690 0.747
B 0.320 0.246 0.252
O 0.749 0.896 0.118
O 0.239 0.410 0.604
O 0.583 0.431 0.705
O 0.098 0.252 0.883
O 0.311 0.777 0.625
O 0.851 0.225 0.169
O 0.589 0.387 0.344
O 0.048 0.892 0.815
O 0.225 0.690 0.368
O 0.904 0.636 0.280
O 0.334 0.085 0.375
O 0.755 0.553 0.898
O 0.904 0.295 0.572
O 0.433 0.707 0.092
O 0.591 0.755 0.400
O 0.161 0.939 0.139
O 0.444 0.269 0.091
O 0.919 0.692 0.615
O 0.615 0.828 0.745
O 0.161 0.372 0.271
O 0.376 0.106 0.723
O 0.749 0.157 0.849
O 0.241 0.598 0.908
O 0.729 0.065 0.443
Y has 6 to 8 O at 2.19–2.80 Å; Ga has 5 or 6 O at 1.89–2.15 Å; B has 3 O at 1.35–1.42 Å.
By those neighbours, the Y polyhedra share corners with one another and form isolated groups; the Ga polyhedra share corners and edges with one another and form isolated groups; no two B share an anion. All the bonds between cations and anions together form a three-dimensional network.

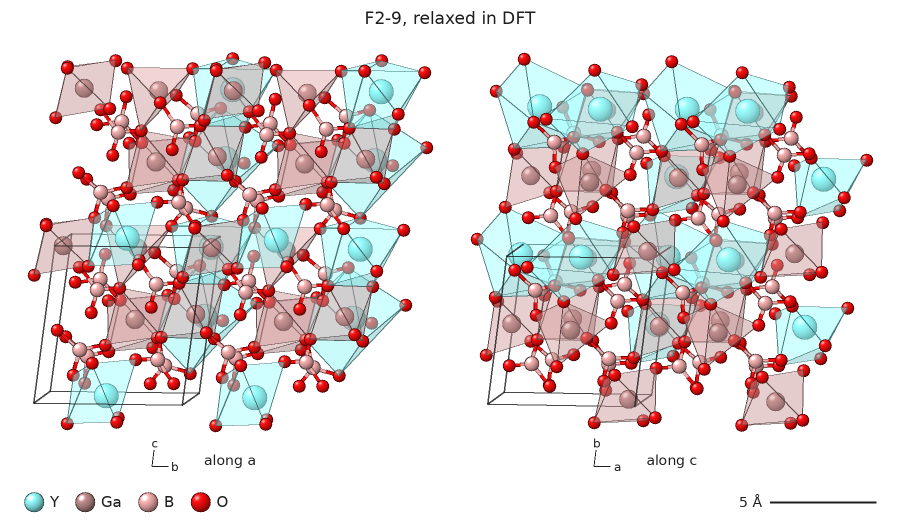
F2-9, relaxed in DFT, seen along a (left) and along c (right), with its conventional cell outlined. Polyhedra are drawn round Y and Ga.

Volume 10.04 Å³/atom. Energy +50.2 meV/atom above DFT's lowest, where the learned potential had +49.7 above its own lowest of these.
On the final k-mesh, 4×3×3, the largest force is 0.035 eV/Å.
The gap is 4.73 eV, and the smallest direct one 4.80 eV.
The valence top lies at k = (0.000, 0.333, 0.000) in the calculated cell's axes, and is 96% O p. Its inverse masses along x, y and z are 0.30, 0.16 and 0.29 per electron mass.
The conduction bottom lies at k = (0.000, 0.000, 0.000) in the calculated cell's axes, and is 48% Ga s, 20% O s, 11% Y d, 8% O p and 6% Y s. Its inverse masses along x, y and z are 1.65, 1.49 and 1.68 per electron mass.
The relaxation and the bands in r²SCAN+rVV10 took 2133 s on 16 CPU cores (AMD EPYC).
In our DFT code, on that code's own k-mesh, r²SCAN without rVV10 gives a gap of 4.80 eV and the hybrid with 29.6% exact exchange 7.61 eV. That share is 1/ε∞, with ε∞ = 3.38 from r²SCAN's linear response for F1-1, since this one's own ε∞ wasn't calculated. Adding the shift gives 7.54 eV.
The density of states per eV and atom, smeared by 0.1 eV, against the energy in eV from the valence top. An orbital's share counts only what lies in the atoms' spheres. Energies with no states are left out. Columns: total, B p, O p, Ga s, Y d.
-8.0: 0.12 0.00 0.06 0.02 0.00
-7.8: 0.20 0.01 0.10 0.03 0.00
-7.6: 0.26 0.02 0.13 0.04 0.00
-7.4: 0.27 0.02 0.13 0.04 0.00
-7.2: 0.22 0.02 0.11 0.03 0.00
-7.0: 0.18 0.01 0.09 0.01 0.00
-6.8: 0.16 0.01 0.09 0.01 0.00
-6.6: 0.19 0.01 0.10 0.00 0.00
-6.4: 0.23 0.01 0.12 0.00 0.00
-6.2: 0.25 0.02 0.14 0.00 0.00
-6.0: 0.37 0.03 0.21 0.01 0.00
-5.8: 0.46 0.04 0.25 0.01 0.01
-5.6: 0.49 0.05 0.27 0.01 0.01
-5.4: 0.48 0.05 0.27 0.00 0.01
-5.2: 0.45 0.05 0.25 0.00 0.01
-5.0: 0.42 0.05 0.24 0.00 0.01
-4.8: 0.51 0.06 0.29 0.00 0.01
-4.6: 0.61 0.07 0.35 0.00 0.01
-4.4: 0.57 0.07 0.33 0.00 0.01
-4.2: 0.47 0.06 0.27 0.00 0.01
-4.0: 0.39 0.05 0.23 0.00 0.01
-3.8: 0.29 0.03 0.17 0.00 0.01
-3.6: 0.30 0.02 0.18 0.01 0.01
-3.4: 0.34 0.02 0.20 0.01 0.01
-3.2: 0.33 0.02 0.20 0.01 0.01
-3.0: 0.43 0.02 0.27 0.00 0.01
-2.8: 0.44 0.02 0.28 0.00 0.01
-2.6: 0.49 0.01 0.32 0.00 0.01
-2.4: 0.52 0.01 0.34 0.00 0.01
-2.2: 0.53 0.01 0.36 0.00 0.01
-2.0: 0.60 0.01 0.41 0.00 0.01
-1.8: 0.76 0.01 0.53 0.00 0.02
-1.6: 0.83 0.01 0.59 0.00 0.02
-1.4: 0.77 0.01 0.55 0.00 0.01
-1.2: 0.73 0.01 0.54 0.00 0.01
-1.0: 0.83 0.01 0.62 0.00 0.01
-0.8: 0.79 0.01 0.59 0.00 0.01
-0.6: 0.61 0.00 0.47 0.00 0.01
-0.4: 0.48 0.00 0.37 0.00 0.00
-0.2: 0.28 0.00 0.22 0.00 0.00
0.0: 0.15 0.00 0.12 0.00 0.00
0.2: 0.01 0.00 0.01 0.00 0.00
4.8: 0.01 0.00 0.00 0.00 0.00
5.0: 0.03 0.00 0.00 0.01 0.00
5.2: 0.10 0.00 0.01 0.03 0.03
5.4: 0.22 0.01 0.02 0.05 0.10
5.6: 0.16 0.01 0.02 0.05 0.06
5.8: 0.24 0.01 0.02 0.04 0.11
6.0: 0.29 0.02 0.03 0.06 0.12
6.2: 0.33 0.02 0.04 0.07 0.13
6.4: 0.25 0.01 0.03 0.06 0.10
6.6: 0.30 0.01 0.04 0.06 0.13
6.8: 0.41 0.02 0.05 0.08 0.19
7.0: 0.42 0.02 0.05 0.09 0.19
7.2: 0.37 0.02 0.04 0.07 0.18
7.4: 0.31 0.02 0.04 0.05 0.14
7.6: 0.23 0.02 0.03 0.06 0.08
7.8: 0.34 0.04 0.05 0.09 0.08
8.0: 0.42 0.06 0.07 0.10 0.09
8.2: 0.40 0.07 0.07 0.07 0.08
8.4: 0.33 0.06 0.05 0.04 0.06
8.6: 0.35 0.06 0.06 0.04 0.07
8.8: 0.35 0.06 0.06 0.05 0.07
9.0: 0.27 0.04 0.05 0.04 0.05
9.2: 0.31 0.04 0.05 0.04 0.07
9.4: 0.27 0.03 0.04 0.05 0.06
9.6: 0.25 0.02 0.04 0.04 0.07
9.8: 0.27 0.01 0.04 0.06 0.07
10.0: 0.30 0.01 0.05 0.08 0.07
10.2: 0.26 0.01 0.04 0.08 0.06
10.4: 0.20 0.01 0.03 0.08 0.04
10.6: 0.23 0.01 0.04 0.07 0.04
10.8: 0.28 0.01 0.05 0.11 0.05
11.0: 0.24 0.01 0.04 0.09 0.03
11.2: 0.23 0.01 0.04 0.06 0.02
11.4: 0.28 0.01 0.04 0.06 0.02
11.6: 0.32 0.01 0.05 0.06 0.02
11.8: 0.28 0.01 0.04 0.06 0.02
12.0: 0.25 0.01 0.04 0.08 0.01
12.2: 0.33 0.01 0.05 0.12 0.02

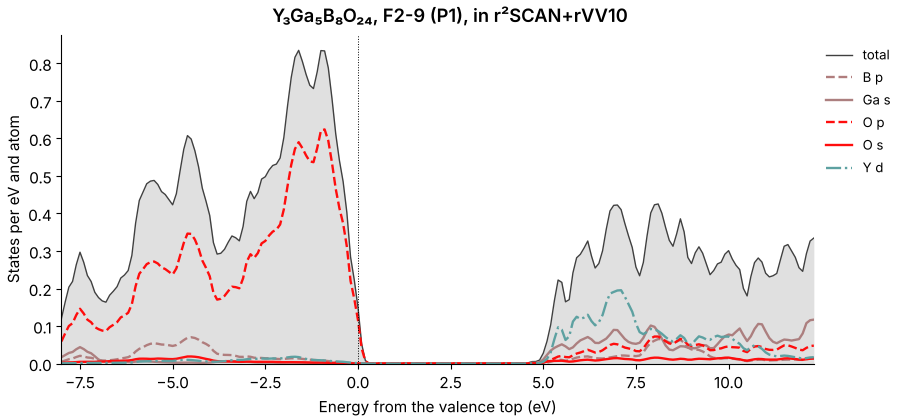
Density of states of F2-9, smeared by 0.1 eV. The gap on the k-mesh is 4.73 eV. The valence top has most weight on O p, and the conduction bottom on Ga s. No bands along a path were calculated for this cell of 40 atoms.

S39, an ordered state, has 40 atoms in the cell that was calculated.
Its relaxation, from the learned potential's structure, with the volume in Å³/atom, the pressure in GPa, the largest force in eV/Å and the energy in meV/atom above the last step's:
9.881 -0.01 0.011 0.00
Relaxed:
P1; a 4.690, b 8.253, c 10.582, α 74.8, β 89.9, γ 89.9
Y 0.003 0.738 0.758
Y 0.492 0.010 0.479
Y 0.477 0.248 0.762
Ga 0.985 0.493 0.500
Ga 0.496 0.499 0.022
Ga 0.010 0.269 0.245
Ga 0.988 0.992 0.997
Ga 0.008 0.895 0.267
B 0.491 0.619 0.618
B 0.532 0.129 0.133
B 0.517 0.394 0.363
B 0.494 0.862 0.906
B 0.520 0.693 0.361
B 0.988 0.134 0.618
B 0.977 0.629 0.128
B 0.994 0.367 0.903
O 0.606 0.765 0.631
O 0.663 0.280 0.129
O 0.197 0.609 0.610
O 0.238 0.114 0.146
O 0.656 0.482 0.617
O 0.147 0.486 0.134
O 0.807 0.382 0.374
O 0.784 0.880 0.888
O 0.374 0.540 0.376
O 0.818 0.501 0.893
O 0.355 0.264 0.353
O 0.361 0.716 0.903
O 0.132 0.284 0.605
O 0.106 0.782 0.131
O 0.699 0.129 0.623
O 0.693 0.619 0.122
O 0.144 0.991 0.633
O 0.701 0.993 0.129
O 0.366 0.833 0.356
O 0.285 0.384 0.906
O 0.909 0.052 0.360
O 0.340 0.004 0.906
O 0.810 0.697 0.378
O 0.888 0.216 0.887
Y has 6 O at 2.23–2.31 Å; Ga has 5 or 6 O at 1.88–2.22 Å; B has 3 O at 1.34–1.42 Å.
By those neighbours, the Y polyhedra share corners with one another and form chains; the Ga polyhedra share corners and edges with one another and form sheets; the B polyhedra share corners with one another and form isolated groups. All the bonds between cations and anions together form a three-dimensional network.

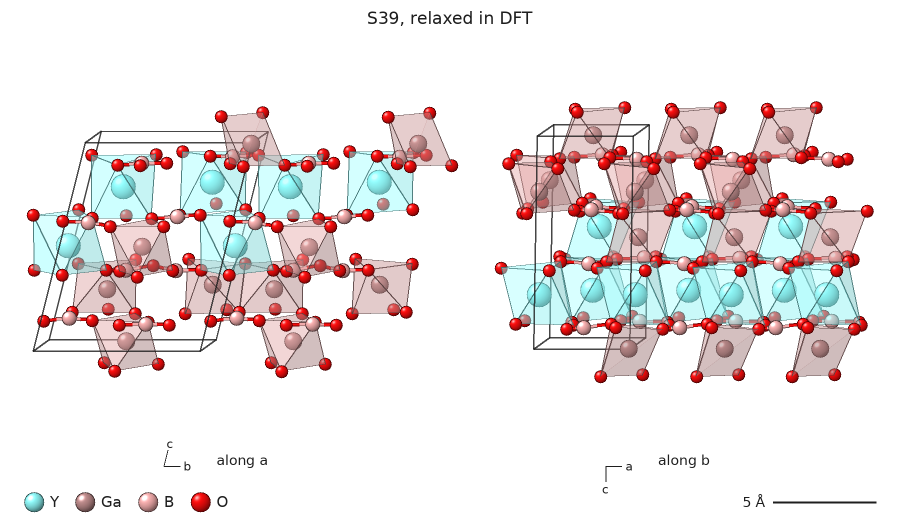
S39, relaxed in DFT, seen along a (left) and along b (right), with its conventional cell outlined. Polyhedra are drawn round Y and Ga.

Volume 9.88 Å³/atom. Energy +32.2 meV/atom above DFT's lowest, where the learned potential had +32.5 above its own lowest of these.
On the final k-mesh, 5×3×3, the largest force is 0.017 eV/Å.
The gap is 4.42 eV, and the smallest direct one 4.69 eV.
The valence top lies at k = (0.400, 0.000, 0.000) in the calculated cell's axes, and is 96% O p. Its inverse masses along x, y and z are 0.37, 0.17 and 0.02 per electron mass.
The conduction bottom lies at k = (0.000, 0.000, 0.000) in the calculated cell's axes, and is 57% Ga s, 20% O s, 7% O p, 5% Y d and 3% B p. Its inverse masses along x, y and z are 1.89, 2.05 and 0.73 per electron mass.
The relaxation and the bands in r²SCAN+rVV10 took 1695 s on 16 CPU cores (AMD EPYC), not counting earlier runs of it.
In our DFT code, on that code's own k-mesh, r²SCAN without rVV10 gives a gap of 4.45 eV and the hybrid with 29.6% exact exchange 7.32 eV. That share is 1/ε∞, with ε∞ = 3.38 from r²SCAN's linear response for F1-1, since this one's own ε∞ wasn't calculated. Adding the shift gives 7.29 eV.
The density of states per eV and atom, smeared by 0.1 eV, against the energy in eV from the valence top. An orbital's share counts only what lies in the atoms' spheres. Energies with no states are left out. Columns: total, B p, O p, Ga s, Y d.
-8.0: 0.19 0.01 0.09 0.03 0.00
-7.8: 0.19 0.01 0.09 0.03 0.00
-7.6: 0.15 0.01 0.07 0.02 0.00
-7.4: 0.25 0.02 0.13 0.03 0.00
-7.2: 0.23 0.02 0.12 0.02 0.00
-7.0: 0.21 0.01 0.11 0.01 0.00
-6.8: 0.28 0.02 0.15 0.01 0.00
-6.6: 0.43 0.02 0.23 0.01 0.01
-6.4: 0.33 0.02 0.18 0.01 0.00
-6.2: 0.36 0.03 0.19 0.01 0.01
-6.0: 0.46 0.04 0.25 0.01 0.01
-5.8: 0.48 0.05 0.27 0.01 0.01
-5.6: 0.52 0.06 0.29 0.01 0.01
-5.4: 0.53 0.06 0.30 0.01 0.01
-5.2: 0.54 0.07 0.31 0.00 0.01
-5.0: 0.57 0.07 0.34 0.00 0.01
-4.8: 0.49 0.06 0.29 0.00 0.01
-4.6: 0.38 0.04 0.22 0.00 0.01
-4.4: 0.26 0.03 0.15 0.00 0.01
-4.2: 0.29 0.02 0.17 0.00 0.01
-4.0: 0.35 0.03 0.21 0.01 0.01
-3.8: 0.34 0.02 0.21 0.01 0.01
-3.6: 0.35 0.02 0.22 0.01 0.01
-3.4: 0.36 0.02 0.23 0.01 0.01
-3.2: 0.47 0.02 0.30 0.01 0.01
-3.0: 0.49 0.01 0.32 0.00 0.02
-2.8: 0.54 0.01 0.36 0.00 0.02
-2.6: 0.66 0.02 0.45 0.00 0.01
-2.4: 0.71 0.02 0.48 0.00 0.01
-2.2: 0.73 0.01 0.51 0.00 0.01
-2.0: 0.82 0.01 0.58 0.00 0.01
-1.8: 0.70 0.01 0.51 0.00 0.01
-1.6: 0.69 0.01 0.50 0.00 0.01
-1.4: 0.67 0.01 0.49 0.00 0.01
-1.2: 0.69 0.01 0.52 0.00 0.01
-1.0: 0.70 0.01 0.53 0.00 0.01
-0.8: 0.64 0.01 0.49 0.00 0.01
-0.6: 0.22 0.00 0.17 0.00 0.00
-0.4: 0.06 0.00 0.05 0.00 0.00
-0.2: 0.10 0.00 0.07 0.00 0.00
0.0: 0.09 0.00 0.07 0.00 0.00
0.2: 0.01 0.00 0.01 0.00 0.00
4.4: 0.01 0.00 0.00 0.01 0.00
4.6: 0.01 0.00 0.00 0.00 0.00
4.8: 0.04 0.00 0.00 0.02 0.00
5.0: 0.05 0.00 0.01 0.03 0.01
5.2: 0.10 0.01 0.01 0.04 0.02
5.4: 0.20 0.01 0.02 0.06 0.07
5.6: 0.28 0.02 0.03 0.06 0.11
5.8: 0.40 0.02 0.04 0.09 0.18
6.0: 0.41 0.02 0.04 0.07 0.20
6.2: 0.44 0.03 0.05 0.07 0.21
6.4: 0.52 0.03 0.06 0.09 0.26
6.6: 0.43 0.03 0.06 0.09 0.20
6.8: 0.30 0.02 0.05 0.09 0.11
7.0: 0.23 0.02 0.04 0.11 0.06
7.2: 0.23 0.02 0.04 0.11 0.05
7.4: 0.15 0.02 0.03 0.04 0.03
7.6: 0.35 0.07 0.05 0.03 0.07
7.8: 0.38 0.08 0.06 0.04 0.06
8.0: 0.32 0.06 0.06 0.05 0.04
8.2: 0.28 0.05 0.05 0.05 0.04
8.4: 0.31 0.05 0.05 0.06 0.05
8.6: 0.26 0.03 0.04 0.06 0.04
8.8: 0.26 0.02 0.04 0.06 0.05
9.0: 0.26 0.02 0.04 0.10 0.06
9.2: 0.25 0.01 0.04 0.09 0.07
9.4: 0.29 0.01 0.04 0.15 0.10
9.6: 0.33 0.01 0.04 2.56 0.10
9.8: 0.47 0.01 0.04 7.98 0.09
10.0: 0.40 0.01 0.05 3.89 0.10
10.2: 0.41 0.01 0.05 3.22 0.11
10.4: 0.36 0.01 0.05 1.87 0.09
10.6: 0.26 0.01 0.04 1.35 0.05
10.8: 0.26 0.01 0.04 1.20 0.04
11.0: 0.25 0.01 0.04 0.82 0.03
11.2: 0.26 0.01 0.04 0.45 0.03
11.4: 0.31 0.01 0.04 0.48 0.02
11.6: 0.29 0.01 0.04 0.58 0.02
11.8: 0.25 0.01 0.04 0.49 0.01

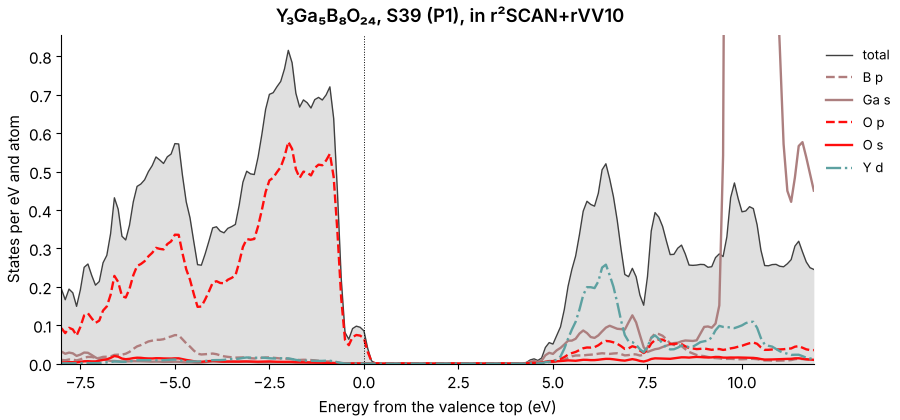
Density of states of S39, smeared by 0.1 eV. The gap on the k-mesh is 4.42 eV. The valence top has most weight on O p, and the conduction bottom on Ga s. No bands along a path were calculated for this cell of 40 atoms. The projection on Ga s passes the total in places, and is unreliable there.
